# The melt: density, structure, diffusion and viscosity: Ba3Ta4Ga13, polymorph S3

Ba3Ta4Ga13 is treated as an alloy, with no charges.

Classical molecular dynamics of the melt in a learned interatomic potential, with diffusion from mean squared displacements and viscosity from the Green–Kubo relation. A melt has no memory of a polymorph, so this holds for the composition. The box holds 240 atoms for 82 ps, so the melt cannot part into two liquids or lose a gas as a real one might, and diffusion in so small a box is somewhat too slow. The nuclei are classical, and the potential has no explicit electrons.

A box of 240 atoms was melted at 2109 K and drawn out into a cube. Copies were run at 1.05, 1.2 and 1.35 times 1130 K, from which a slab of polymorph S3 showed signs of melting beside its melt in the runs on the crystal. The melting point may lie well below that. Each settled for 12 ps and was measured for 20 ps at zero pressure, and then ran for 50 ps at its mean volume with a weak thermostat. The time step was 3 fs.

A run is left out if it swelled to over 2.5 times the volume of the crystal at rest, as when something boils off, or if its volume drifted steadily by over 6% from the first three tenths of the measured stretch to the last three. So is any run hotter than one that swelled.

| T (K) | Volume over the crystal's | Drift (%) | Kept |
| --- | --- | --- | --- |
| 1190 | 1.12 ± 0.01 | -0.5 | yes |
| 1360 | 1.14 ± 0.01 | 0.7 | yes |
| 1530 | 1.15 ± 0.01 | -0.9 | yes |

## Density and heat capacity

The enthalpy is measured from the crystal at rest, whose volume is 21.71 Å³ per atom. Errors are from five blocks, and are doubled, since a melt's blocks are correlated. The density is 1.66054 × 102.109/V, where 102.109 is the mean atomic mass.

| T set (K) | T found (K) | Enthalpy (meV/atom) | V (Å³/atom) | Density (g/cm³) |
| --- | --- | --- | --- | --- |
| 1190 | 1206 | 456.2 ± 9.8 | 24.23 ± 0.06 | 6.997 ± 0.017 |
| 1360 | 1386 | 519.5 ± 9.1 | 24.72 ± 0.11 | 6.858 ± 0.030 |
| 1530 | 1517 | 573.0 ± 11.8 | 25.05 ± 0.11 | 6.768 ± 0.031 |

A melt that is still settling, or boiling, shows a drift. These are successive tenths of each measured stretch, as the enthalpy and V.

| Tenth | 1190 K | 1360 K | 1530 K |
| --- | --- | --- | --- |
| 1 | 439.8, 24.34 | 505.9, 24.39 | 595.7, 25.32 |
| 2 | 436.9, 24.31 | 517.0, 24.62 | 583.4, 25.03 |
| 3 | 450.6, 24.24 | 534.1, 24.75 | 565.5, 25.03 |
| 4 | 462.6, 24.25 | 520.9, 24.82 | 565.8, 24.98 |
| 5 | 461.0, 24.18 | 530.3, 24.81 | 560.6, 24.82 |
| 6 | 467.7, 24.24 | 536.2, 24.81 | 592.3, 25.20 |
| 7 | 471.7, 24.26 | 527.1, 24.71 | 588.6, 25.44 |
| 8 | 460.2, 24.03 | 498.0, 24.82 | 568.5, 24.94 |
| 9 | 455.3, 24.19 | 515.2, 24.88 | 553.5, 24.73 |
| 10 | 456.4, 24.29 | 510.3, 24.62 | 556.4, 25.04 |

A straight line's slope is Σ (T − T̄) y / Σ (T − T̄)², with the temperatures found, and its error is from the points' errors or their scatter, whichever is larger. With y = ln V the expansion is 5.22/48761 = 107 ± 16 × 10⁻⁶/K, and with y the enthalpy the heat capacity is 18244/48761 = 0.3742 meV/K per atom, or 4.34 ± 0.56 k.

## Structure

g(r) is the density of one element's atoms at a distance r from another's, over their mean density. It was gathered in steps of 0.05 Å, and is printed in steps of 0.1 Å from the first that isn't empty.

At 1190 K:

| r (Å) | Ga–Ga | Ga–Ba | Ga–Ta | Ba–Ba | Ba–Ta | Ta–Ta |
| --- | --- | --- | --- | --- | --- | --- |
| 2.15 | 0.01 | 0 | 0 | 0 | 0 | 0 |
| 2.25 | 0.13 | 0 | 0 | 0 | 0 | 0 |
| 2.35 | 0.65 | 0 | 0.03 | 0 | 0 | 0.01 |
| 2.45 | 1.44 | 0 | 0.41 | 0 | 0 | 0.11 |
| 2.55 | 2.19 | 0 | 1.61 | 0 | 0 | 1.01 |
| 2.65 | 2.49 | 0 | 3.39 | 0 | 0 | 3.51 |
| 2.75 | 2.39 | 0.02 | 4.47 | 0 | 0 | 7.18 |
| 2.85 | 2.04 | 0.08 | 4.17 | 0 | 0 | 9.21 |
| 2.95 | 1.65 | 0.34 | 3.20 | 0 | 0 | 9.62 |
| 3.05 | 1.39 | 0.86 | 2.21 | 0 | 0 | 8.83 |
| 3.15 | 1.12 | 1.63 | 1.42 | 0.03 | 0 | 7.29 |
| 3.25 | 0.92 | 2.40 | 0.92 | 0.06 | 0.01 | 5.40 |
| 3.35 | 0.83 | 2.82 | 0.62 | 0.17 | 0.01 | 3.85 |
| 3.45 | 0.73 | 3.08 | 0.41 | 0.31 | 0.05 | 2.66 |
| 3.55 | 0.68 | 2.86 | 0.33 | 0.55 | 0.11 | 1.76 |
| 3.65 | 0.64 | 2.49 | 0.26 | 0.69 | 0.15 | 1.12 |
| 3.75 | 0.64 | 2.17 | 0.23 | 1.19 | 0.23 | 0.81 |
| 3.85 | 0.63 | 1.84 | 0.23 | 1.31 | 0.25 | 0.52 |
| 3.95 | 0.66 | 1.49 | 0.24 | 1.53 | 0.33 | 0.43 |
| 4.05 | 0.69 | 1.19 | 0.30 | 1.92 | 0.34 | 0.28 |
| 4.15 | 0.75 | 1.01 | 0.40 | 2.02 | 0.42 | 0.28 |
| 4.25 | 0.81 | 0.85 | 0.56 | 2.34 | 0.42 | 0.27 |
| 4.35 | 0.87 | 0.76 | 0.81 | 2.28 | 0.49 | 0.33 |
| 4.45 | 0.91 | 0.61 | 1.07 | 2.09 | 0.50 | 0.63 |
| 4.55 | 0.96 | 0.57 | 1.33 | 1.89 | 0.49 | 1.07 |
| 4.65 | 1.00 | 0.55 | 1.55 | 1.82 | 0.49 | 1.76 |
| 4.75 | 1.00 | 0.53 | 1.64 | 1.71 | 0.50 | 2.73 |
| 4.85 | 1.03 | 0.53 | 1.65 | 1.63 | 0.47 | 3.38 |
| 4.95 | 1.03 | 0.55 | 1.58 | 1.42 | 0.47 | 3.68 |
| 5.05 | 1.04 | 0.59 | 1.47 | 1.23 | 0.47 | 3.66 |
| 5.15 | 1.03 | 0.66 | 1.38 | 1.03 | 0.48 | 2.84 |
| 5.25 | 1.05 | 0.72 | 1.28 | 0.97 | 0.53 | 2.50 |
| 5.35 | 1.06 | 0.83 | 1.24 | 0.97 | 0.58 | 2.06 |
| 5.45 | 1.06 | 0.93 | 1.24 | 0.84 | 0.68 | 1.77 |
| 5.55 | 1.05 | 1.02 | 1.19 | 0.82 | 0.77 | 1.71 |
| 5.65 | 1.01 | 1.09 | 1.14 | 0.84 | 0.90 | 1.64 |
| 5.75 | 0.97 | 1.12 | 1.09 | 0.78 | 1.03 | 1.59 |
| 5.85 | 0.95 | 1.17 | 1.00 | 0.82 | 1.08 | 1.53 |
| 5.95 | 0.92 | 1.18 | 0.89 | 0.82 | 1.13 | 1.54 |

At 1360 K:

| r (Å) | Ga–Ga | Ga–Ba | Ga–Ta | Ba–Ba | Ba–Ta | Ta–Ta |
| --- | --- | --- | --- | --- | --- | --- |
| 2.15 | 0.02 | 0 | 0 | 0 | 0 | 0 |
| 2.25 | 0.19 | 0 | 0 | 0 | 0 | 0 |
| 2.35 | 0.72 | 0 | 0.08 | 0 | 0 | 0.01 |
| 2.45 | 1.43 | 0 | 0.58 | 0 | 0 | 0.21 |
| 2.55 | 2.15 | 0 | 1.80 | 0 | 0 | 1.14 |
| 2.65 | 2.38 | 0 | 3.37 | 0 | 0 | 4.13 |
| 2.75 | 2.20 | 0.03 | 4.09 | 0 | 0 | 7.19 |
| 2.85 | 1.97 | 0.16 | 3.89 | 0 | 0 | 9.11 |
| 2.95 | 1.64 | 0.46 | 2.97 | 0 | 0 | 9.26 |
| 3.05 | 1.36 | 1.00 | 2.18 | 0.01 | 0.01 | 8.31 |
| 3.15 | 1.13 | 1.70 | 1.54 | 0.04 | 0 | 6.58 |
| 3.25 | 0.95 | 2.32 | 1.03 | 0.08 | 0.04 | 5.15 |
| 3.35 | 0.81 | 2.72 | 0.71 | 0.20 | 0.07 | 3.71 |
| 3.45 | 0.76 | 2.79 | 0.53 | 0.37 | 0.11 | 2.66 |
| 3.55 | 0.70 | 2.57 | 0.43 | 0.55 | 0.19 | 1.93 |
| 3.65 | 0.67 | 2.40 | 0.34 | 0.83 | 0.23 | 1.24 |
| 3.75 | 0.65 | 2.11 | 0.30 | 1.08 | 0.32 | 0.99 |
| 3.85 | 0.64 | 1.79 | 0.29 | 1.25 | 0.38 | 0.77 |
| 3.95 | 0.67 | 1.55 | 0.32 | 1.69 | 0.38 | 0.58 |
| 4.05 | 0.74 | 1.28 | 0.36 | 1.80 | 0.44 | 0.50 |
| 4.15 | 0.77 | 1.09 | 0.47 | 1.95 | 0.48 | 0.53 |
| 4.25 | 0.80 | 0.97 | 0.59 | 1.98 | 0.43 | 0.50 |
| 4.35 | 0.84 | 0.84 | 0.75 | 2.01 | 0.43 | 0.62 |
| 4.45 | 0.93 | 0.75 | 0.95 | 1.86 | 0.47 | 0.90 |
| 4.55 | 0.95 | 0.66 | 1.18 | 1.89 | 0.40 | 1.43 |
| 4.65 | 0.98 | 0.60 | 1.35 | 1.61 | 0.42 | 2.07 |
| 4.75 | 1.01 | 0.57 | 1.48 | 1.68 | 0.42 | 2.70 |
| 4.85 | 1.02 | 0.59 | 1.52 | 1.48 | 0.41 | 3.33 |
| 4.95 | 1.05 | 0.60 | 1.46 | 1.32 | 0.42 | 3.45 |
| 5.05 | 1.03 | 0.63 | 1.46 | 1.28 | 0.40 | 3.40 |
| 5.15 | 1.06 | 0.70 | 1.40 | 1.11 | 0.43 | 2.92 |
| 5.25 | 1.05 | 0.73 | 1.33 | 1.06 | 0.49 | 2.60 |
| 5.35 | 1.04 | 0.82 | 1.31 | 0.97 | 0.59 | 2.21 |
| 5.45 | 1.04 | 0.94 | 1.26 | 0.85 | 0.62 | 2.04 |
| 5.55 | 1.03 | 1.01 | 1.21 | 0.83 | 0.76 | 1.84 |
| 5.65 | 1.02 | 1.05 | 1.17 | 0.85 | 0.86 | 1.79 |
| 5.75 | 0.97 | 1.10 | 1.10 | 0.86 | 0.94 | 1.71 |
| 5.85 | 0.95 | 1.13 | 0.99 | 0.85 | 1.03 | 1.59 |
| 5.95 | 0.96 | 1.11 | 0.94 | 0.89 | 1.03 | 1.56 |

At 1530 K:

| r (Å) | Ga–Ga | Ga–Ba | Ga–Ta | Ba–Ba | Ba–Ta | Ta–Ta |
| --- | --- | --- | --- | --- | --- | --- |
| 2.15 | 0.03 | 0 | 0 | 0 | 0 | 0 |
| 2.25 | 0.26 | 0 | 0.01 | 0 | 0 | 0 |
| 2.35 | 0.77 | 0 | 0.12 | 0 | 0 | 0.04 |
| 2.45 | 1.47 | 0 | 0.60 | 0 | 0 | 0.20 |
| 2.55 | 2.07 | 0 | 1.91 | 0 | 0 | 1.36 |
| 2.65 | 2.32 | 0.01 | 3.23 | 0 | 0 | 4.34 |
| 2.75 | 2.17 | 0.05 | 3.75 | 0 | 0 | 7.67 |
| 2.85 | 1.93 | 0.19 | 3.47 | 0 | 0 | 10.08 |
| 2.95 | 1.62 | 0.57 | 2.83 | 0 | 0.01 | 10.10 |
| 3.05 | 1.40 | 1.12 | 2.09 | 0 | 0 | 8.47 |
| 3.15 | 1.20 | 1.66 | 1.47 | 0.06 | 0.02 | 6.82 |
| 3.25 | 1.00 | 2.32 | 1.10 | 0.11 | 0.04 | 4.95 |
| 3.35 | 0.92 | 2.51 | 0.78 | 0.28 | 0.09 | 3.38 |
| 3.45 | 0.79 | 2.66 | 0.60 | 0.37 | 0.10 | 2.65 |
| 3.55 | 0.76 | 2.43 | 0.45 | 0.72 | 0.17 | 1.81 |
| 3.65 | 0.70 | 2.29 | 0.37 | 0.85 | 0.23 | 1.39 |
| 3.75 | 0.67 | 2.00 | 0.38 | 1.13 | 0.28 | 0.93 |
| 3.85 | 0.69 | 1.72 | 0.35 | 1.34 | 0.33 | 0.76 |
| 3.95 | 0.71 | 1.50 | 0.39 | 1.68 | 0.39 | 0.64 |
| 4.05 | 0.73 | 1.28 | 0.38 | 1.74 | 0.39 | 0.51 |
| 4.15 | 0.77 | 1.10 | 0.49 | 1.81 | 0.39 | 0.48 |
| 4.25 | 0.80 | 0.97 | 0.61 | 2.10 | 0.40 | 0.51 |
| 4.35 | 0.85 | 0.83 | 0.80 | 1.88 | 0.41 | 0.61 |
| 4.45 | 0.91 | 0.76 | 0.96 | 1.94 | 0.39 | 0.95 |
| 4.55 | 0.94 | 0.67 | 1.16 | 1.79 | 0.40 | 1.38 |
| 4.65 | 0.97 | 0.67 | 1.35 | 1.79 | 0.43 | 2.17 |
| 4.75 | 0.98 | 0.60 | 1.42 | 1.58 | 0.41 | 2.83 |
| 4.85 | 1.01 | 0.63 | 1.47 | 1.52 | 0.42 | 3.26 |
| 4.95 | 1.03 | 0.65 | 1.46 | 1.44 | 0.42 | 3.49 |
| 5.05 | 1.05 | 0.67 | 1.43 | 1.22 | 0.43 | 3.21 |
| 5.15 | 1.04 | 0.72 | 1.36 | 1.22 | 0.48 | 2.96 |
| 5.25 | 1.06 | 0.79 | 1.34 | 1.04 | 0.55 | 2.52 |
| 5.35 | 1.05 | 0.82 | 1.30 | 1.07 | 0.57 | 2.26 |
| 5.45 | 1.04 | 0.88 | 1.29 | 0.94 | 0.68 | 1.95 |
| 5.55 | 1.02 | 0.96 | 1.22 | 0.95 | 0.77 | 1.88 |
| 5.65 | 1.01 | 1.04 | 1.18 | 0.88 | 0.90 | 1.79 |
| 5.75 | 0.99 | 1.09 | 1.12 | 0.85 | 0.90 | 1.80 |
| 5.85 | 0.98 | 1.08 | 1.02 | 0.86 | 0.98 | 1.72 |
| 5.95 | 0.96 | 1.10 | 0.92 | 0.91 | 0.96 | 1.61 |

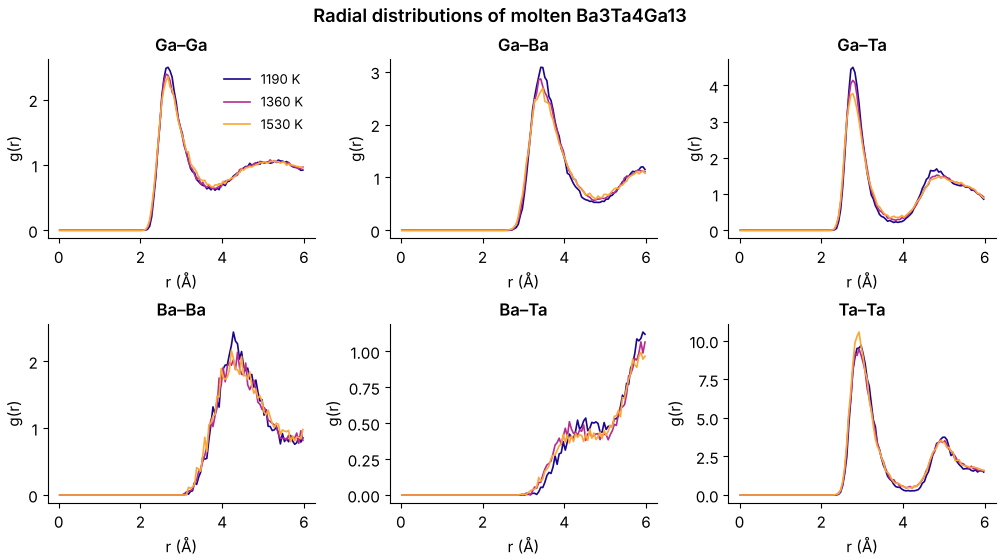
The radial distribution of each pair of elements in molten Ba3Ta4Ga13, at 1190, 1360 and 1530 K.

The number of neighbours is the integral of 4πr²ρ g(r) out to the minimum after the first peak, on the finer steps. A peak under 0.8 doesn't count, and a pair is left out unless g(r), smoothed, then falls to under 1 and under 0.6 of the peak within the range gathered.

| T (K) | Pair | Peak (Å) | Height | Minimum (Å) | Of the second round the first | Of the first round the second |
| --- | --- | --- | --- | --- | --- | --- |
| 1190 | Ga–Ga | 2.68 | 2.5 | 3.85 | 5.93 | 5.93 |
| 1360 | Ga–Ga | 2.62 | 2.4 | 3.85 | 5.77 | 5.77 |
| 1530 | Ga–Ga | 2.68 | 2.3 | 3.80 | 5.67 | 5.67 |
| 1190 | Ga–Ba | 3.43 | 3.1 | 4.85 | 3.05 | 13.23 |
| 1360 | Ga–Ba | 3.43 | 2.9 | 4.80 | 2.99 | 12.95 |
| 1530 | Ga–Ba | 3.48 | 2.7 | 4.80 | 2.91 | 12.60 |
| 1190 | Ga–Ta | 2.78 | 4.5 | 3.90 | 2.10 | 6.84 |
| 1360 | Ga–Ta | 2.78 | 4.1 | 3.85 | 2.08 | 6.76 |
| 1530 | Ga–Ta | 2.78 | 3.8 | 3.85 | 2.01 | 6.54 |
| 1190 | Ba–Ba | 4.28 | 2.4 | 5.85 | 5.41 | 5.41 |
| 1360 | Ba–Ba | 4.38 | 2.1 | 5.60 | 4.64 | 4.64 |
| 1530 | Ba–Ba | 4.23 | 2.2 | 5.80 | 5.13 | 5.13 |
| 1190 | Ta–Ta | 2.98 | 9.7 | 4.20 | 6.26 | 6.26 |
| 1360 | Ta–Ta | 2.93 | 9.5 | 4.15 | 6.15 | 6.15 |
| 1530 | Ta–Ta | 2.93 | 10.6 | 4.15 | 6.27 | 6.27 |

## Diffusion

The mean squared displacement of Ga, in Å²:

| Time (ps) | 1190 K | 1360 K | 1530 K |
| --- | --- | --- | --- |
| 0.1 | 0.26 | 0.32 | 0.36 |
| 0.2 | 0.53 | 0.67 | 0.78 |
| 0.3 | 0.71 | 0.95 | 1.13 |
| 0.4 | 0.84 | 1.17 | 1.43 |
| 0.7 | 1.14 | 1.75 | 2.24 |
| 1.2 | 1.56 | 2.60 | 3.52 |
| 1.9 | 2.13 | 3.70 | 5.24 |
| 3.1 | 3.05 | 5.60 | 8.12 |
| 5.0 | 4.45 | 8.56 | 12.65 |
| 7.5 | 6.35 | 12.62 | 18.99 |
| 10.0 | 8.13 | 16.52 | 24.65 |
| 12.5 | 10.03 | 20.24 | 30.63 |
| 15.0 | 12.03 | 24.36 | 37.24 |
| 17.5 | 13.95 | 28.20 | 43.40 |
| 20.0 | 16.03 | 31.93 | 50.06 |

The mean squared displacement of Ba, in Å²:

| Time (ps) | 1190 K | 1360 K | 1530 K |
| --- | --- | --- | --- |
| 0.1 | 0.17 | 0.21 | 0.23 |
| 0.2 | 0.46 | 0.55 | 0.62 |
| 0.3 | 0.63 | 0.80 | 0.91 |
| 0.4 | 0.72 | 0.96 | 1.12 |
| 0.7 | 0.92 | 1.33 | 1.64 |
| 1.2 | 1.16 | 1.87 | 2.43 |
| 1.9 | 1.47 | 2.57 | 3.47 |
| 3.1 | 1.97 | 3.74 | 5.11 |
| 5.0 | 2.75 | 5.41 | 7.71 |
| 7.5 | 3.82 | 7.64 | 11.34 |
| 10.0 | 4.95 | 9.68 | 14.24 |
| 12.5 | 5.96 | 11.71 | 17.78 |
| 15.0 | 6.68 | 13.52 | 21.59 |
| 17.5 | 7.51 | 15.57 | 25.06 |
| 20.0 | 8.12 | 18.06 | 28.64 |

The mean squared displacement of Ta, in Å²:

| Time (ps) | 1190 K | 1360 K | 1530 K |
| --- | --- | --- | --- |
| 0.1 | 0.11 | 0.13 | 0.14 |
| 0.2 | 0.19 | 0.25 | 0.28 |
| 0.3 | 0.21 | 0.29 | 0.34 |
| 0.4 | 0.22 | 0.33 | 0.39 |
| 0.7 | 0.25 | 0.43 | 0.54 |
| 1.2 | 0.28 | 0.53 | 0.72 |
| 1.9 | 0.33 | 0.66 | 0.95 |
| 3.1 | 0.37 | 0.85 | 1.32 |
| 5.0 | 0.45 | 1.12 | 1.90 |
| 7.5 | 0.53 | 1.53 | 2.67 |
| 10.0 | 0.60 | 1.92 | 3.47 |
| 12.5 | 0.63 | 2.31 | 4.28 |
| 15.0 | 0.68 | 2.58 | 5.05 |
| 17.5 | 0.69 | 2.93 | 5.78 |
| 20.0 | 0.74 | 3.26 | 6.57 |

D is a sixth of the slope between a tenth and four tenths of the run, with an error from resampling the atoms. The table has it in 10⁻⁵ cm²/s, which is a tenth of an Å²/ps.

| Element | 1190 K | 1360 K | 1530 K |
| --- | --- | --- | --- |
| Ga | 1.28 ± 0.11 | 2.59 ± 0.17 | 4.12 ± 0.24 |
| Ba | 0.60 ± 0.08 | 1.37 ± 0.14 | 2.32 ± 0.26 |
| Ta | under 0.03 ± 0.01 | under 0.23 ± 0.03 | 0.52 ± 0.06 |

At 1190 and 1360 K some element had moved under 2 Å by the end of that stretch. The melt is then too thick, or too near a glass, for a viscosity from a run this short, and the small values of D are upper limits.

## Viscosity

The viscosity is V/kT times the integral of a shear stress's correlation with itself. Five independent shear stresses were followed, each in two halves of the run, and the error is the standard error of those ten. The table has the integral in mPa s against its upper limit.

| Limit (ps) | 1190 K | 1360 K | 1530 K |
| --- | --- | --- | --- |
| 0.2 | 2.99 ± 0.21 | 3.28 ± 0.19 | 2.63 ± 0.15 |
| 0.4 | 3.92 ± 0.41 | 4.68 ± 0.33 | 3.32 ± 0.33 |
| 0.6 | 4.76 ± 0.55 | 5.80 ± 0.38 | 3.85 ± 0.51 |
| 0.8 | 5.49 ± 0.67 | 6.48 ± 0.43 | 4.17 ± 0.64 |
| 1.0 | 6.08 ± 0.79 | 7.06 ± 0.49 | 4.62 ± 0.74 |
| 1.2 | 6.66 ± 0.89 | 7.51 ± 0.56 | 4.89 ± 0.83 |
| 1.4 | 7.09 ± 0.96 | 8.04 ± 0.72 | 5.14 ± 0.88 |
| 1.6 | 7.49 ± 1.07 | 8.47 ± 0.87 | 5.33 ± 0.93 |
| 1.8 | 7.71 ± 1.16 | 8.92 ± 1.02 | 5.45 ± 1.02 |
| 2.0 | 7.97 ± 1.24 | 9.32 ± 1.16 | 5.39 ± 1.09 |
| 2.2 | 8.27 ± 1.41 | 9.74 ± 1.27 | 5.51 ± 1.14 |
| 2.4 | 8.48 ± 1.58 | 9.93 ± 1.47 | 5.60 ± 1.20 |
| 2.6 | 8.60 ± 1.72 | 10.15 ± 1.67 | 5.49 ± 1.28 |
| 2.8 | 8.80 ± 1.80 | 10.30 ± 1.84 | 5.35 ± 1.36 |
| 3.0 | 8.94 ± 1.84 | 10.30 ± 1.90 | 5.25 ± 1.43 |
| 3.2 | 8.93 ± 1.85 | 10.21 ± 2.01 | 5.31 ± 1.53 |
| 3.4 | 8.96 ± 1.89 | 10.05 ± 2.12 | 5.42 ± 1.61 |
| 3.6 | 8.89 ± 1.98 | 9.84 ± 2.23 | 5.64 ± 1.69 |
| 3.8 | 8.97 ± 2.06 | 9.61 ± 2.29 | 5.69 ± 1.82 |
| 4.0 | 9.21 ± 2.12 | 9.52 ± 2.41 | 5.57 ± 1.98 |

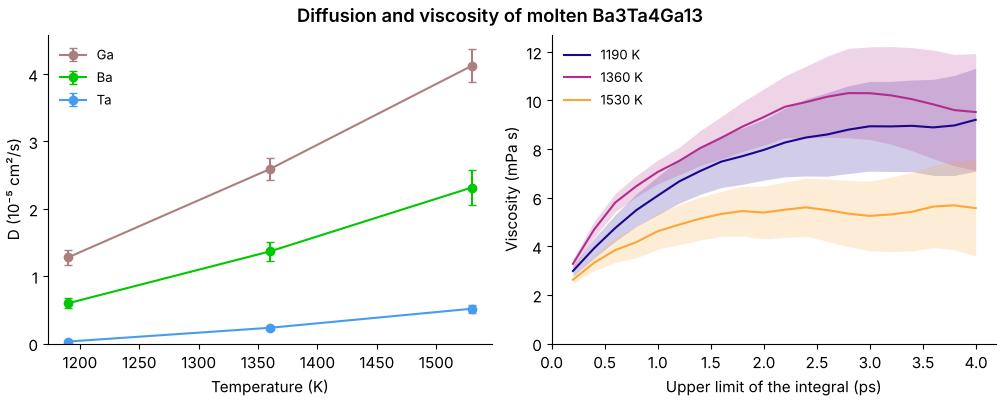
Each element's diffusion coefficient in molten Ba3Ta4Ga13 against temperature (left), and the Green–Kubo integral of its shear stress with its standard error (right). Its noise grows with the limit, so a viscosity is read from the first stretch that rises by under 15%, if there is one, and leaves out any later drift.

Noise grows with the limit, so the value taken is the mean over the first stretch, from 0.6, 1, 1.4 or 2 ps to twice that, in which the integral rises by under 15%. Half that stretch's change is added to its error in quadrature. Failing such a stretch the last is used, and gives only a lower limit if the rise is larger than the error. At 1190 K it is not resolved. At 1360 K it is not resolved. At 1530 K it is 5.41 ± 1.12 mPa s, from 1.4 to 2.8 ps.
